# Growing a film: the amorphous limit and substrates: DyZnBi2Cl11, polymorph F3

The nominal charges in DyZnBi2Cl11 are Dy +3, Zn +2, Bi +3 and Cl -1.

Five copies of S1, of 120 atoms each, were melted in the learned potential at 1600 K, which is superheated and no melting point, and held there for 8 ps. Each liquid was relaxed as it stood, and also cooled from 1200 to 320 K at 27.5 K/ps and then relaxed.

To melt it, the crystal was expanded and heated in steps. The slowest element's mean square displacement in each step, as the median of the five, and then in each held liquid over its second half:
```
1200 K  2.24 Å²
1600 K  6.16 Å²
in the liquids: 8.4 10.9 8.8 6.6 4.7 Å²
```

Energies in meV/atom at 0 K. Strongest Bragg peak (S1 has 0.97; above 0.5 not counted as a glass). Share of the nominal anions bonded to another one.
```
melt  quench   E - E(S1)  V/V(S1)  Bragg peak  paired anions
   1  at once      +48.9     1.11        0.13           0.00
   2  at once      +42.3     1.11        0.13           0.00
   3  at once      +51.5     1.12        0.11           0.00
   4  at once      +53.3     1.16        0.11           0.00
   5  at once      +49.0     1.10        0.14           0.00
   1  cooled       +47.9     1.19        0.15           0.00
   2  cooled       +41.0     1.13        0.12           0.00
   3  cooled       +40.4     1.18        0.13           0.00
   4  cooled       +33.4     1.11        0.14           0.00
   5  cooled       +43.8     1.15        0.12           0.00
at once: 5 glasses, lowest +42.3, mean +49.0, standard deviation 4.2
cooled: 5 glasses, lowest +33.4, mean +41.3, standard deviation 5.3
```

The samples are small and were cooled in picoseconds, so a real amorphous film would lie lower, and the limit is an upper bound. The standard deviation is between melts, and leaves out the error of the potential. Only lattices were compared, with nothing calculated of the interface or of reactions at it. Matches in large cells often arise by chance.

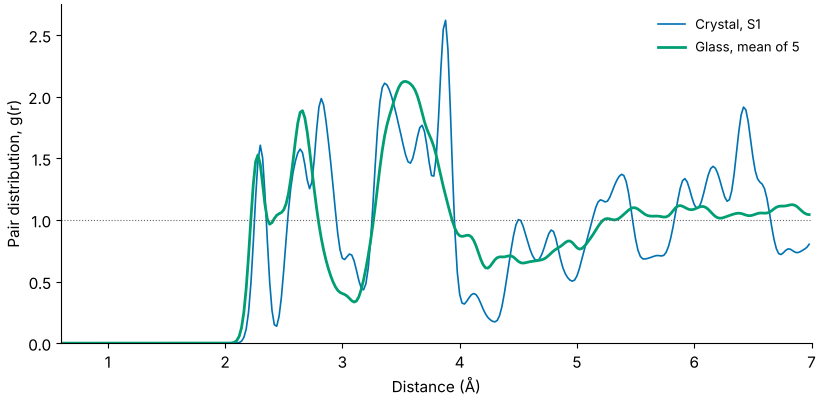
The pair distribution of all atoms in S1 and in the cooled glasses, broadened by 0.05 Å.

Each close polymorph's matches follow. Planes are indexed in the conventional cell on the first line, and a positive strain stretches the film.

```
F3: P1, a b c 6.279 11.180 17.884, angles 75.3 84.4 76.8, from DFT, at this ordering's positions with shared sites taken as one
substrate  face        film plane  cells, film:substrate  area (Å²)  film's strains (%)
KCl        (0 0 1)     (0 1 1)                       1:6      116.5  +2.47 -2.18
LiF        (0 0 1)     (0 1 0)                      1:14      110.7  +1.81 -2.69
AlN        (0 0 0 1)   (0 1 1)                      1:14      116.6  +2.71 -2.27
substrates that match: 3 of 29
```

```
F2: P2_1, a b c 20.573 3.828 20.992, angles 90.0 108.7 90.0, from DFT, at this ordering's positions with shared sites taken as one
substrate  face        film plane  cells, film:substrate  area (Å²)  film's strains (%)
GaP        (1 1 1)     (0 0 1)                       1:6       76.9  +0.46 -2.86
Si         (1 1 1)     (0 0 1)                       1:6       76.7  +0.37 -2.94
NaCl       (0 0 1)     (1 0 -1)                      1:6       92.4  +2.53 -2.81
substrates that match: 3 of 29
```

```
F1: Pm, a b c 20.425 3.852 20.860, angles 90.0 108.1 90.0, from DFT, at this ordering's positions with shared sites taken as one
substrate  face        film plane  cells, film:substrate  area (Å²)  film's strains (%)
GaP        (1 1 1)     (0 0 1)                       1:6       76.9  -0.16 -2.16
Si         (1 1 1)     (0 0 1)                       1:6       76.7  -0.24 -2.24
CaF2       (1 1 1)     (0 0 1)                       1:6       76.1  -0.64 -2.63
NaCl       (0 0 1)     (1 0 -1)                      1:6       92.4  +1.90 -2.80
substrates that match: 4 of 29
```

```
S70: P1, a b c 3.844 12.100 16.705, angles 86.1 90.0 89.9, from DFT
substrate  face        film plane  cells, film:substrate  area (Å²)  film's strains (%)
NaCl       (0 0 1)     (0 0 1)                       1:3       46.2  +2.10 -2.68
SrTiO3     (1 1 0)     (0 1 0)                       1:3       64.4  +1.37 -1.02
GaP        (1 1 0)     (0 1 0)                       1:3       62.8  +0.04 -2.32
Si         (1 1 0)     (0 1 0)                       1:3       62.6  -0.04 -2.40
CaF2       (1 1 0)     (0 1 0)                       1:3       62.1  -0.44 -2.79
substrates that match: 5 of 29
```

```
S81: P1, a b c 3.849 14.657 14.818, angles 110.9 90.0 90.0, from DFT
substrate  face        film plane  cells, film:substrate  area (Å²)  film's strains (%)
SrTiO3     (1 1 0)     (0 1 -1)                      1:3       64.4  +1.26 -1.11
GaP        (1 1 0)     (0 1 -1)                      1:3       62.8  -0.07 -2.41
Si         (1 1 0)     (0 1 -1)                      1:3       62.6  -0.15 -2.49
CaF2       (1 1 0)     (0 1 -1)                      1:3       62.1  -0.55 -2.88
NaCl       (0 0 1)     (0 1 -2)                      1:7      107.9  +1.99 -0.93
LaAlO3     (0 1 -1 2)  (0 1 0)                       2:4      114.4  +2.06 -1.76
substrates that match: 7 of 29, the first 6 shown
```

```
S83: P1, a b c 3.846 20.619 20.697, angles 108.2 90.0 90.1, from DFT
substrate  face        film plane  cells, film:substrate  area (Å²)  film's strains (%)
NaCl       (0 0 1)     (0 1 -1)                      1:6       92.4  +2.07 -2.82
substrates that match: 1 of 29
```

```
S94: P1, a b c 3.846 20.470 20.861, angles 71.9 89.9 89.9, from DFT
substrate  face        film plane  cells, film:substrate  area (Å²)  film's strains (%)
GaP        (1 1 1)     (0 0 1)                       1:6       76.9  +0.00 -2.37
Si         (1 1 1)     (0 0 1)                       1:6       76.7  -0.08 -2.46
CaF2       (1 1 1)     (0 0 1)                       1:6       76.1  -0.48 -2.85
NaCl       (0 0 1)     (0 1 1)                       1:6       92.4  +2.06 -2.95
substrates that match: 4 of 29
```

```
S82: P1, a b c 3.816 20.684 21.036, angles 108.7 90.3 90.2, from DFT
substrate  face        film plane  cells, film:substrate  area (Å²)  film's strains (%)
CaF2       (1 1 0)     (0 1 0)                       1:4       82.9  +2.94 +0.28
substrates that match: 1 of 29
```

```
S774: Cm, a b c 24.201 3.899 8.758, angles 90.0 96.9 90.0, from DFT
substrate  face        film plane  cells, film:substrate  area (Å²)  film's strains (%)
LiF        (0 0 1)     (2 0 -1)                      1:7       55.4  +2.01 -0.95
SrTiO3     (1 1 0)     (2 0 -1)                      2:5      107.4  -0.04 -1.96
KTaO3      (0 0 1)     (0 0 1)                       2:6       95.1  +2.13 -1.28
NaCl       (0 0 1)     (2 0 -1)                      2:7      107.9  +0.68 -2.24
GaAs       (0 0 1)     (0 0 1)                       2:6       95.7  +2.46 -0.96
Ge         (0 0 1)     (0 0 1)                       2:6       95.9  +2.55 -0.88
substrates that match: 9 of 29, the first 6 shown
```

```
S735: P1, a b c 3.908 12.322 17.289, angles 83.3 90.0 80.9, from DFT
substrate  face        film plane  cells, film:substrate  area (Å²)  film's strains (%)
GaAs       (1 1 0)     (0 1 0)                       1:3       67.7  +2.22 -1.97
KTaO3      (1 1 0)     (0 1 0)                       1:3       67.3  +1.89 -2.28
Ge         (1 1 0)     (0 1 0)                       1:3       67.8  +2.30 -1.89
LiF        (0 0 1)     (0 1 -1)                     1:11       87.0  +1.77 -1.86
SrTiO3     (1 1 0)     (0 1 2)                       1:5      107.4  -0.28 -2.04
NaCl       (0 0 1)     (0 1 2)                       1:7      107.9  +0.44 -2.32
substrates that match: 9 of 29, the first 6 shown
```

```
S872: P1, a b c 7.798 8.734 24.241, angles 97.3 90.1 90.0, from DFT
substrates that match: 0 of 29
```

```
S377: P1, a b c 8.602 13.749 14.287, angles 89.9 72.5 89.9, from DFT
substrate  face        film plane  cells, film:substrate  area (Å²)  film's strains (%)
LiF        (0 0 1)     (0 0 1)                      1:15      118.6  +2.28 -1.92
substrates that match: 1 of 29
```

Those substrates' conventional cells, in Å, as relaxed in r²SCAN+rVV10:
```
KCl      Fm-3m     6.230 6.230 6.230
LiF      Fm-3m     3.977 3.977 3.977
AlN      P6_3mc    3.101 3.101 4.969
GaP      F-43m     5.439 5.439 5.439
Si       Fd-3m     5.434 5.434 5.434
NaCl     Fm-3m     5.551 5.551 5.551
CaF2     Fm-3m     5.413 5.413 5.413
SrTiO3   Pm-3m     3.897 3.897 3.897
LaAlO3   R-3c      5.351 5.351 13.075
KTaO3    Pm-3m     3.982 3.982 3.982
GaAs     F-43m     5.649 5.649 5.649
Ge       Fd-3m     5.654 5.654 5.654
```
